# Inelastic neutron scattering: K2CrPdO5, polymorph S1

The nominal charges in K2CrPdO5 are K +1, Cr +6, Pd +2 and O -2.

The phonons here are calculated in the learned interatomic potential that was used for the structure search.

A neutron that creates a phonon loses that phonon's energy, so the scattering at each momentum transfer Q maps the spectrum. For one mode of angular frequency ω and eigenvector e, the strength is |Σ b·exp(−Q·U·Q/2)·(Q·e)/√m|²·(n + 1)·ħ/(2ω). Σ runs over the primitive cell's N atoms, b is the natural element's coherent scattering length in pymatgen's table, U the atom's mean square displacement, m its mass and n the mode's occupation. The dynamical matrix is taken at Q with the atoms' positions in its phases, so e already holds the phase factor through which the atoms interfere. S(Q, E) is the sum of the strengths in an energy bin, averaged over the directions of Q, and divided by N and by the bin's width. Modes under 0.1 THz are left out.

## Polymorph S1

The phonons are the learned potential's, from a supercell of 2556 atoms. In each of 40 shells of Q, 0.25 1/Å thick, 100 vectors were drawn at random. The table gives S(Q, E) in thousandths of fm² per meV and atom, averaged over ranges of Q in 1/Å. Empty rows are skipped. Below the optical modes the scattering comes from few of the vectors, and is the least sure. Warming fills the low modes, but its thermal factor also weakens every one-phonon line, so the warm spectrum can lie under the cold one at high energies.

| Energy (meV) | 20 K, Q 0 to 2 | 20 K, Q 2 to 4 | 20 K, Q 4 to 6 | 20 K, Q 6 to 8 | 20 K, Q 8 to 10 | 300 K, Q 2 to 10 |
| --- | --- | --- | --- | --- | --- | --- |
| 0.0 to 2.6 | 2.6 | 27.8 | 63.9 | 128.7 | 168.1 | 307.0 |
| 2.6 to 5.3 | 5.4 | 62.1 | 161.7 | 254.5 | 346.5 | 393.5 |
| 5.3 to 7.9 | 4.3 | 47.7 | 126.9 | 198.8 | 277.3 | 223.7 |
| 7.9 to 10.5 | 3.5 | 36.4 | 100.9 | 154.8 | 213.1 | 125.6 |
| 10.5 to 13.2 | 2.8 | 27.9 | 70.7 | 114.8 | 154.4 | 77.6 |
| 13.2 to 15.8 | 2.3 | 20.4 | 52.9 | 85.8 | 118.7 | 52.6 |
| 15.8 to 18.4 | 2.6 | 20.9 | 51.7 | 90.4 | 123.8 | 50.5 |
| 18.4 to 21.1 | 3.1 | 25.0 | 62.5 | 106.8 | 147.0 | 55.5 |
| 21.1 to 23.7 | 3.2 | 24.5 | 61.1 | 102.4 | 148.3 | 48.0 |
| 23.7 to 26.3 | 0.9 | 5.8 | 14.3 | 25.6 | 34.5 | 11.4 |
| 26.3 to 29.0 | 0.5 | 4.1 | 10.2 | 17.9 | 25.0 | 7.8 |
| 29.0 to 31.6 | 0.7 | 6.3 | 16.6 | 26.8 | 37.6 | 11.3 |
| 31.6 to 34.2 | 0.4 | 3.8 | 9.5 | 18.3 | 22.7 | 7.1 |
| 34.2 to 36.9 | 0.1 | 1.1 | 2.1 | 3.9 | 6.4 | 1.8 |
| 36.9 to 39.5 | 0.1 | 0.8 | 1.4 | 3.2 | 4.2 | 1.4 |
| 39.5 to 42.1 | 0.5 | 2.7 | 7.1 | 11.5 | 14.5 | 2.8 |
| 42.1 to 44.8 | 1.7 | 9.1 | 22.6 | 37.7 | 54.4 | 12.7 |
| 44.8 to 47.4 | 1.1 | 5.5 | 14.8 | 23.1 | 32.3 | 4.6 |
| 47.4 to 50.0 | 4.7 | 26.2 | 68.2 | 114.9 | 161.7 | 39.2 |
| 50.0 to 52.7 | 0.1 | 0.5 | 1.5 | 2.5 | 4.0 | 0.9 |
| 52.7 to 55.3 | 0.4 | 2.6 | 6.7 | 12.3 | 18.2 | 5.7 |
| 55.3 to 57.9 | 1.4 | 8.4 | 23.1 | 38.7 | 57.6 | 17.2 |
| 57.9 to 60.6 | 1.2 | 6.5 | 16.4 | 28.9 | 42.7 | 11.3 |
| 60.6 to 63.2 | 0.2 | 1.4 | 3.6 | 5.2 | 8.4 | 2.6 |
| 63.2 to 65.8 | 0.6 | 3.6 | 9.7 | 16.5 | 25.5 | 7.5 |
| 65.8 to 68.5 | 0.1 | 0.8 | 1.7 | 3.0 | 6.2 | 1.6 |
| 68.5 to 71.1 | 0.1 | 1.2 | 2.5 | 5.4 | 6.9 | 2.3 |
| 71.1 to 73.7 | 0.6 | 2.1 | 6.5 | 10.4 | 16.5 | 5.1 |
| 73.7 to 76.4 | 0.3 | 1.1 | 3.5 | 5.9 | 8.8 | 2.7 |
| 100.0 to 102.7 | 0.4 | 1.9 | 4.6 | 8.7 | 12.9 | 3.3 |
| 102.7 to 105.3 | 0.1 | 0.5 | 1.0 | 1.9 | 2.7 | 0.7 |
| 105.3 to 107.9 | 0.6 | 2.4 | 6.0 | 10.5 | 14.9 | 3.4 |
| 107.9 to 110.6 | 0.8 | 4.0 | 8.9 | 16.5 | 23.0 | 4.5 |
| 110.6 to 113.2 | 0.2 | 2.0 | 4.3 | 8.3 | 10.6 | 2.4 |
| 113.2 to 115.8 | 0.3 | 2.7 | 5.3 | 10.6 | 12.6 | 2.6 |
| 115.8 to 118.5 | 0.3 | 3.4 | 6.3 | 12.9 | 15.5 | 3.4 |
| 118.5 to 121.1 | 0.0 | 0.2 | 0.4 | 1.0 | 1.1 | 0.2 |

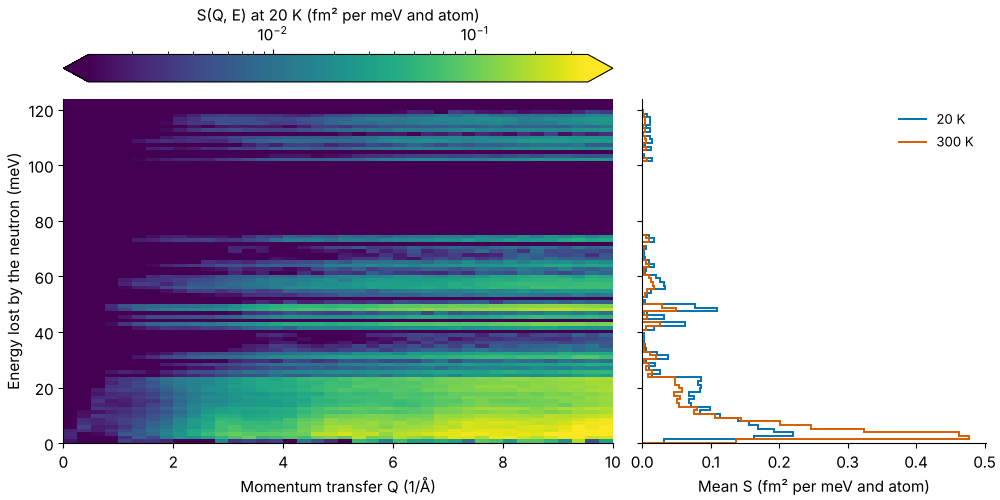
The coherent one-phonon scattering by a powder of S1 at 20 K (left, on a logarithmic scale), and its mean over Q from 2 to 10 1/Å at two temperatures (right). The speckle comes from sampling 100 vectors in each shell of Q.

These are the peaks of the mean spectrum at 20 K. A peak is a bin, 1.32 meV wide, that stands over three combined standard errors above the dip between it and any higher one. The search starts after the first bin that lies wholly above 0.1 THz, and at most the ten highest are listed.

| Energy (meV) | THz | S (fm² per meV and atom) | Standard error of S over ten batches of directions |
| --- | --- | --- | --- |
| 3.3 | 0.80 | 0.2202 | ±0.0052 |
| 12.5 | 3.02 | 0.0993 | ±0.0008 |
| 16.5 | 3.98 | 0.0757 | ±0.0008 |
| 20.4 | 4.93 | 0.0858 | ±0.0010 |
| 23.0 | 5.57 | 0.0865 | ±0.0007 |
| 30.9 | 7.48 | 0.0380 | ±0.0006 |
| 42.8 | 10.35 | 0.0619 | ±0.0009 |
| 45.4 | 10.98 | 0.0312 | ±0.0005 |
| 48.0 | 11.62 | 0.1089 | ±0.0011 |
| 55.9 | 13.53 | 0.0328 | ±0.0004 |

## Limits

As a test, six supercells were drawn from the harmonic phonons' own distribution of displacements, with zero-point motion. This is the rms force that the harmonic constants miss in them, as a share of the whole, at the first of 100, 300 and 600 K where it passes 40%. The test's supercell is smaller than the phonons', and has harmonic constants of its own. A large share need not shift an element's mean frequency much.

| T (K) | All atoms of S1 | O | K | Cr | Pd |
| --- | --- | --- | --- | --- | --- |
| 300 | 41% | 48% | 64% | 30% | 22% |

The bars cover the sampling alone. Incoherent scattering, absorption, scattering by several phonons and the modes' widths are left out, as is which Q and E an instrument can reach. With the force constants interpolated between the supercell's own wave vectors, S1 has imaginary modes down to 0.07i THz, which are left out of any sum that meets them. At q = (0, 0, 1/8) in the conventional cell's reciprocal axes, interpolation gives 0.07i THz, and a supercell that holds that wave vector gives 0.12 THz. So that mode is an artefact of the interpolation. In S1 41% of the rms force at 300 K isn't harmonic, so its values at that temperature and above are rough. No separate long-range electric term is added to the phonons, so the splitting of longitudinal from transverse optical modes is missing at Γ and rough near it.
